# The statistical mechanics of CoSn4S2N2O12

The nominal charges in CoSn4S2N2O12 are Co +2, Sn +4, S +6, N -3 and O -2. This works out the orderings within each of its polymorphs, which polymorph is lowest at each temperature, and whether it would split into other compounds. These energies come from a learned interatomic potential, not from DFT, and are for static structures at zero pressure. Heights are in meV per atom above the lowest state that the search found. A structure is given by its space group, its conventional cell in Å and degrees, and one atom of each site, with its Wyckoff position and fractional coordinates. Wave vectors and meshes refer to the primitive cell that was calculated, which isn't always the one printed. An atom's neighbours are those within 1.2 times the distance of its nearest, with each distance scaled by the two atoms' covalent radii, and any within the sum of those radii.

## Exchanges

The energy in eV to exchange two atoms and relax, from the cheapest to the dearest exchange tried:
In S1, in a cell of 42 atoms: N with O, 5.53 to 6.13; S with Co, 2.33 to 5.42; S with Sn, 4.66 to 8.75; Co with Sn, 2.24 to 3.74.
In S2, in a cell of 42 atoms: N with O, 4.92 to 6.11; S with Co, 2.34 to 5.42; S with Sn, 3.05 to 8.29; Co with Sn, 2.23 to 3.72.
In S3, in a cell of 42 atoms: N with O, 4.56 to 5.95; S with Co, 2.33 to 5.42; S with Sn, 4.86 to 8.28; Co with Sn, 2.23 to 3.74.
In S4, in a cell of 42 atoms: N with O, 4.16 to 6.04; S with Co, 2.33 to 5.38; S with Sn, 2.95 to 8.37; Co with Sn, 2.23 to 3.48.
In S5, in a cell of 42 atoms: N with O, 4.52 to 6.05; S with Co, 2.32 to 5.52; S with Sn, 4.10 to 7.51; Co with Sn, 2.23 to 3.78.
In S6, in a cell of 42 atoms: N with O, 3.78 to 5.99; S with Co, 2.47 to 5.24; S with Sn, 3.00 to 8.63; Co with Sn, 1.95 to 4.06.
In S7, in a cell of 42 atoms: N with O, 5.30 to 6.14; S with Co, 2.31 to 5.40; S with Sn, 4.69 to 8.51; Co with Sn, 2.26 to 3.77.
In S8, in a cell of 42 atoms: N with O, 4.63 to 5.93; S with Co, 2.31 to 5.40; S with Sn, 4.71 to 8.58; Co with Sn, 2.27 to 3.77.
In S9, in a cell of 42 atoms: N with O, 4.50 to 6.06; S with Co, 2.30 to 5.39; S with Sn, 3.94 to 8.11; Co with Sn, 2.26 to 3.77.
In S10, in a cell of 42 atoms: N with O, 4.00 to 6.06; S with Co, 2.30 to 5.40; S with Sn, 3.04 to 8.47; Co with Sn, 2.26 to 3.77.
In S11, in a cell of 42 atoms: N with O, 5.50 to 6.10; S with Co, 2.37 to 5.18; S with Sn, 3.06 to 8.68; Co with Sn, 1.93 to 4.10.
In S12, in a cell of 42 atoms: N with O, 4.54 to 6.09; S with Co, 2.30 to 5.39; S with Sn, 5.98 to 8.17; Co with Sn, 2.26 to 3.77.

## Competing phases

126 phases of these elements were relaxed in the same potential. They are known or predicted structures, some with an element swapped. The lowest mixture of them with the composition CoSn4S2N2O12, by shares of the atoms, with formation energies in eV per atom:
0.2857 of CoSO4 (Cmcm), -1.5451
0.5714 of SnO2 (P42/mnm), -1.9607
0.0476 of S (Fddd), 0.0000
0.0952 of N2 (Pa-3), 0.0000
The mixture's formation energy is -1.5618 and that of the lowest state of CoSn4S2N2O12 is -1.4256 eV per atom, so the crystal lies 136.2 meV/atom above the mixture at 0 K, without zero-point energy. At 0 K in this potential, CoSn4S2N2O12 is unstable against decomposition into CoSO4, SnO2, S and N2. A competing phase that the list lacks would raise that height.

Other phases, with the space group that each started in, its formation energy in eV per atom and its height in meV per atom above that mixture's plane, which isn't unique, as the mixture has fewer phases than elements:
Co3S8 (R-3) -0.425, 0
N2 (P42/mnm) 0.000, 0
N2 (R-3c) 0.002, +2
S (P2/c) 0.002, +2
S (P21) 0.003, +3
CoSO4 (Pnma) -1.541, +4
S (P212121) 0.007, +7
CoS2 (Pa-3) -0.511, +8
CoS2 (Pbca) -0.511, +8
SnO2 (Pbcn) -1.950, +11
CoS2 (P21/c) -0.492, +27
CoS2 (Pnma) -0.475, +44
SnS2O8 (Pbca) -1.518, +69
Sn2S3O12 (P21/c) -1.525, +75
Sn2S3O12 (R-3) -1.520, +80
SnSO4 (P-1) -1.540, +83
SnSO4 (P21/c) -1.540, +83
SnSO4 (Pnma) -1.540, +83
SnSO5 (C2/c) -1.583, +83
S8O (Pca21) -0.120, +95
Co2S3 (R-3c) -0.524, +98
Co2S3 (Pbcn) -0.521, +102
SnS2O6 (P21/c) -1.402, +108
Co3S4 (Fd-3m) -0.535, +132
Co3S4 (C2/m) -0.529, +138
Co4SnS8 (F-43m) -0.492, +143
SO2 (Aea2) -1.134, +152
SnS2 (P-3m1) -0.520, +155
SnS2 (P63mc) -0.520, +155
SnS2 (Fd-3m) -0.520, +156
SO2 (P212121) -1.128, +158
Co3S4 (C2/m) -0.509, +159
CoSn2O5 (Cmcm) -1.718, +188
Co2S3O12 (R-3) -1.346, +199
Co2S3O12 (Pbcn) -1.336, +208
Co2S3O12 (R-3c) -1.330, +214
CoSnO3 (R-3) -1.650, +223
S4O9 (R-3) -1.109, +226
S2O5 (P21) -1.122, +255
S2O5 (P21/c) -1.122, +256
SO3 (P21/c) -1.173, +274
Co2SnO4 (Imma) -1.561, +275
SO3 (P-421c) -1.170, +277
Sn2O3 (R-3) -1.689, +278
SO3 (Pna21) -1.167, +280
Sn2S3 (Pnma) -0.529, +281
Co2SnO4 (P1) -1.542, +294
Co17S18 (R-3m) -0.457, +300
Co9S8 (Fm-3m) -0.519, +305
CoS (R3m) -0.467, +312
Sn3O4 (P42/mbc) -1.638, +332
Sn3O4 (Pbam) -1.638, +332
CoS (P63/mmc) -0.441, +338
CoS (F-43m) -0.439, +340
Co2SnO4 (Fd-3m) -1.494, +342
CoS (P4/nmm) -0.428, +350
Co9S8 (C222) -0.442, +382
Co5SnO8 (R-3m) -1.419, +384
Co3O4 (Fd-3m) -1.373, +396
Co3O4 (R-3m) -1.373, +396
Co3O4 (I41/amd) -1.373, +396
Sn5O6 (P21/c) -1.571, +401
CoS2O8 (C2/m) -1.131, +413
SnS (Pnma) -0.545, +468
SnS (Cmcm) -0.523, +489
Co2O3 (R-3c) -1.289, +491
CoSO5 (C2/c) -1.106, +494
Co2O3 (Pbca) -1.273, +507
Co2O3 (Pbcn) -1.253, +526
CoO (P63mc) -1.212, +531
CoO (Fm-3m) -1.204, +538
CoO (F-43m) -1.201, +542
SnO (P4/nmm) -1.430, +546
SnO (Cmce) -1.430, +546
SnO (Pca21) -1.421, +556
S3N2O14 (Cc) -0.841, +580
Co5O8 (F-43m) -1.173, +613
SnS (Aem2) -0.398, +615
SnS (Aem2) -0.393, +619
Co5O8 (C2/m) -1.150, +635
Co2Sn3S3 (R-3) -0.505, +644
S2NO9 (P-1) -0.771, +676
CoSnS (P21/c) -0.482, +712
CoSnS (Pmn21) -0.434, +760
Co3Sn2S2 (R-3m) -0.420, +826
CoO2 (C2/m) -0.964, +840
SO5 (P21/c) -0.734, +873
CoO2 (R-3m) -0.869, +936
CoO2 (Cmce) -0.836, +968
CoO2 (C2/m) -0.834, +970
SnN4O12 (P21/c) -0.391, +1089
NO2 (Im-3) -0.049, +1237
NO2 (P21/c) -0.046, +1240
NO2 (Im-3) -0.014, +1272
N2O5 (P63/mmc) -0.056, +1322
Co (P-3m1) 0.000, +1557
Co (P63/mmc) 0.000, +1557
Co (P63/mmc) 0.003, +1560
Co (Fm-3m) 0.009, +1566
NO4 (Pna21) 0.055, +1598
CoSn (P6/mmm) -0.151, +1640
Co5Sn7 (I4mm) -0.117, +1713
CoSn2 (I4/mcm) -0.110, +1759
CoSn2 (Fm-3m) -0.098, +1772
CoSn3 (Cmce) -0.085, +1824
CoSn3 (I41/acd) -0.085, +1824
O2 (C2/m) 0.000, +1928
O2 (C2/m) 0.000, +1929
O2 (P41212) 0.001, +1929
Sn (Fd-3m) 0.000, +2025
Sn (I41/amd) 0.037, +2062
Sn (Pm-3n) 0.063, +2088
Sn (I4/mmm) 0.085, +2111

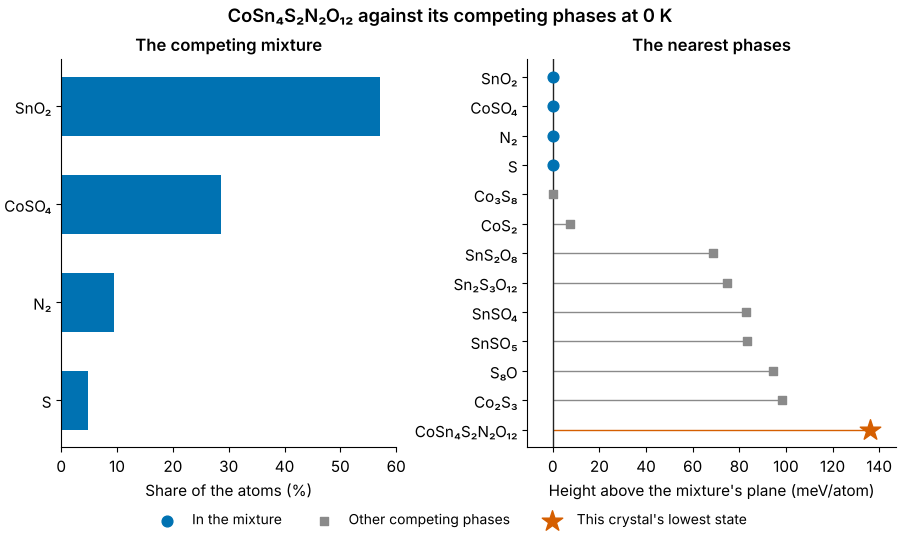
At 0 K the lowest state of CoSn4S2N2O12 lies 136.2 meV/atom above the lowest mixture of the competing phases that were tried, which by shares of the atoms is 57% SnO2, 29% CoSO4, 10% N2 and 4.8% S. On the right, the lowest form of each nearby phase is set against a plane through the mixture's energies. With fewer phases than elements that plane isn't unique, so the other phases' heights depend on its choice.

## The polymorphs against temperature

A polymorph is one ordered structure, or one framework with all its orderings, and states of nearly the same structure count as one. Its free energy is its static energy, with the free energy of its own orderings if it has any, plus harmonic vibrations, which for a framework are interpolated between those of up to three orderings. The symmetry copies of a framework's lowest ordering don't count as entropy in it. Polymorphs don't mix: at each temperature the crystal takes the one of lowest free energy. The harmonic estimate flatters floppy frameworks, above all when hot, and knows nothing of melting. Orderings are worked out for only a few frameworks at most, so any other polymorph has no entropy of mixing, and its free energy is an upper bound.

The polymorphs in order of free energy at 300 K, with the space group (at a tolerance of its own, so it can differ from the other tables') and the volume in Å³/atom of the lowest state, and the energy in meV per atom above the products: static, and then the free energy at 100, 300, 600 and 900 K:
S33, P1, 14.81: +138.9; +135.9, +140.3, +154.4, +187.2
S6, Cm, 14.23: +137.2; +134.8, +140.3, +156.2, +190.7
S40, P1, 14.80: +139.1; +136.1, +140.4, +154.4, +187.1 (its lowest state is S38)
S16, P1, 14.36: +137.6; +135.2, +140.6, +156.1, +190.4
S15, Cm, 14.32: +137.6; +135.2, +140.9, +156.9, +191.5 (its lowest state is S14)
S37, P1, 14.80: +139.0; +136.1, +140.9, +155.5, +188.8 (its lowest state is S36)
S43, P1, 14.60: +139.4; +136.4, +141.0, +155.4, +188.5
S1, P1, 13.86: +136.2; +134.3, +141.1, +158.7, +195.0
S4, P1, 13.80: +136.4; +134.6, +141.4, +159.2, +195.6
S23, P1, 14.26: +138.1; +135.7, +141.4, +157.4, +192.0
S18, P1, 14.26: +137.8; +135.6, +141.5, +157.9, +193.1
S10, P1, 14.03: +137.4; +135.3, +141.7, +158.8, +194.6 (its lowest state is S9)
S7, P1, 14.22: +137.3; +135.3, +141.8, +159.1, +195.1
S13, P1, 13.96: +137.5; +135.5, +141.9, +159.1, +194.9
S2, P1, 13.88: +136.2; +134.7, +142.1, +160.7, +198.1
S5, P1, 14.00: +136.9; +135.2, +142.4, +160.8, +197.8
S11, P1, 13.84: +137.4; +135.4, +143.3, +162.4, +200.1
S68, P1, 15.01: +144.2; +140.9, +144.6, +157.6, +189.3
S69, P1, 15.33: +144.6; +141.5, +145.5, +159.1, +191.3

Would CoSn4S2N2O12 split into other compounds? At each temperature in K, its lowest polymorph, that polymorph's free energy in meV per atom above the products', so that it splits where this is positive, and the reaction:
0 (static): S1, +136.2; CoSn4S2N2O12 → CoSO4 + 4 SnO2 + S + 2 N (as solid N2)
100: S1, +134.3; CoSn4S2N2O12 → CoSO4 + 4 SnO2 + S + N2 (gas)
200: S6, +137.9; CoSn4S2N2O12 → CoSO4 + 4 SnO2 + S + N2 (gas)
300: S33, +140.3; CoSn4S2N2O12 → CoSO4 + 4 SnO2 + S + N2 (gas)
450: S33, +143.8; 3 CoSn4S2N2O12 → CoS2 + 2 CoSO4 + 12 SnO2 + 2 SO2 (gas) + 3 N2 (gas)
600: S33, +154.4; 3 CoSn4S2N2O12 → CoS2 + 2 CoSO4 + 12 SnO2 + 2 SO2 (gas) + 3 N2 (gas)
750: S40, +165.2; 7 CoSn4S2N2O12 → Co3S4 + 4 CoSO4 + 28 SnO2 + 6 SO2 (gas) + 7 N2 (gas)
900: S40, +187.1; 11 CoSn4S2N2O12 → Co3S4 + 40 SnO2 + 4 Co2SnO4 + 18 SO2 (gas) + 11 N2 (gas)

In this potential, at 100, 200 and 300 K CoSn4S2N2O12 is unstable, and would split into CoSO4, S, SnO2 and N2 gas; at 450 and 600 K it is unstable, and would split into CoS2, CoSO4, SnO2, N2 gas and SO2 gas; at 750 K it is unstable, and would split into Co3S4, CoSO4, SnO2, N2 gas and SO2 gas; at 900 K it is unstable, and would split into Co2SnO4, Co3S4, SnO2, N2 gas and SO2 gas. The products are the lowest mixture of the competing phases at each temperature, as ordered harmonic solids or ideal gases at 1 bar. There are no liquids, so a temperature at which a gas appears is rough. They form no solid solutions, which flatters a hot crystal. Nothing here says how fast it would split. N2 had over 1% of imaginary modes in a small supercell, which were counted as real, so the products' free energy is rough.

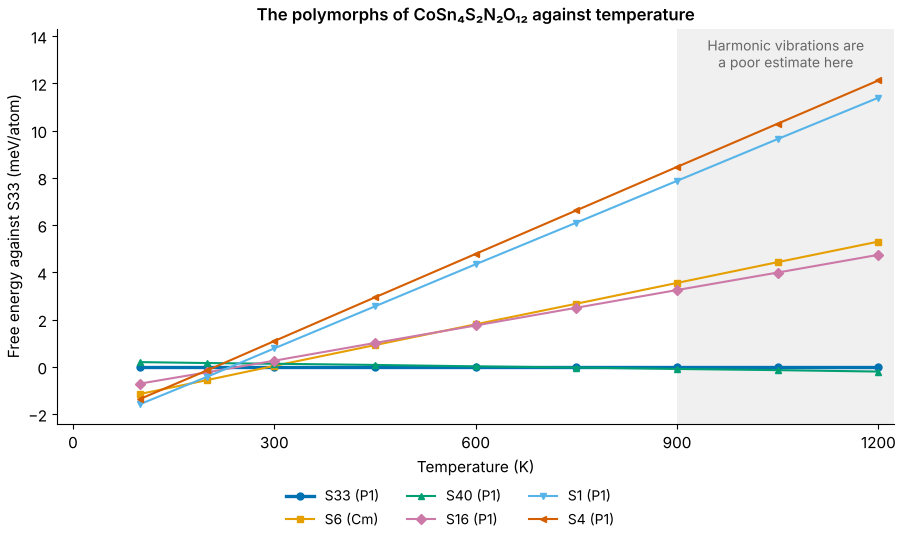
The free energies of the 6 polymorphs that come nearest to the lowest at some temperature up to 900 K, each with harmonic vibrations and any orderings of its own. The lowest is S1 at 100 K, S6 at 200 K, S33 from 300 to 600 K and S40 from 750 to 900 K. The next is S6 at 300 K, 0.0 meV/atom higher, and S33 at 900 K, 0.1 meV/atom higher.

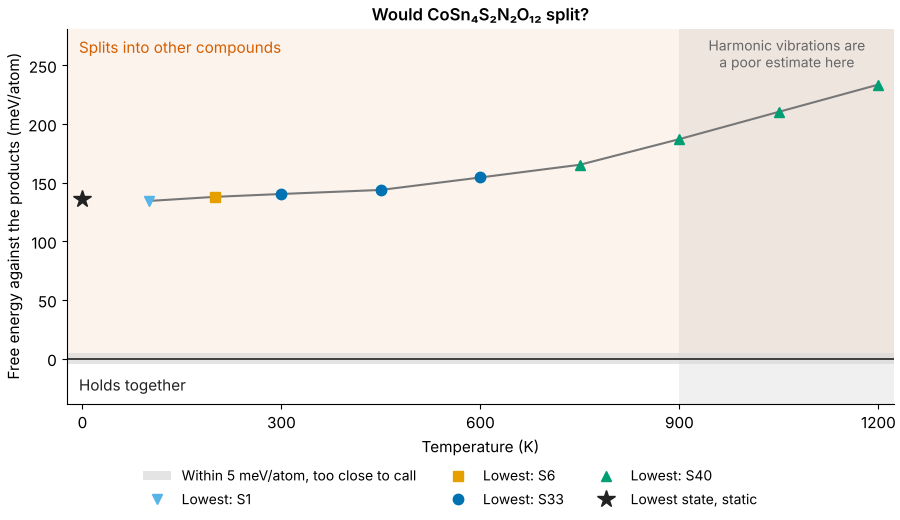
The free energy of the lowest polymorph against the lowest products at each temperature, in the learned potential with harmonic vibrations on both sides. It lies at +140.3 meV/atom at 300 K and +187.1 at 900 K. The products are CoSO4, S, SnO2 and N2 gas at 300 K, and Co2SnO4, Co3S4, SnO2, N2 gas and SO2 gas at 900 K. By 1200 K they are Co2SnO4, Co9S8, SnO2, N2 gas and SO2 gas. They form no solid solutions, and nothing is allowed to melt.
